# Local structure and the atoms' vibrations: MoXeO3, polymorph S227

The nominal charges in MoXeO3 are Mo +4, Xe +2 and O -2.

The phonons here are calculated in the learned interatomic potential that was used for the structure search.

Total scattering and X-ray absorption fine structure see distances between atoms, blurred by vibration. Neighbours tend to move together, so the blur is less than their separate motions would give. For two atoms joined by the unit vector d, the mean square relative displacement is σ² = d·U₁·d + d·U₂·d − 2⟨(d·u₁)(d·u₂)⟩, where U is an atom's own mean square displacement and the last term is summed over all the phonons with their phases.

## Polymorph S227

The phonons are the learned potential's, from a supercell of 1840 atoms and a mesh of 10×10×4 wave vectors. Distances are those of its static structure, with no thermal expansion.

### Near contacts

Each row is a set of contacts that symmetry makes equal, in the first shell of its two elements. Two elements are listed if their shortest distance is within 1.25 times the larger of their nearest-neighbour distances. A shell ends at the widest gap in their distances that begins within 1.35 times the shortest. σ² is in Å². The last column is the share of the two atoms' separate motion at 300 K that their moving together removes.

| Pair | Length (Å) | In the primitive cell | σ² at 20 K | σ² at 100 K | σ² at 200 K | σ² at 300 K | σ² at 450 K | σ² at 600 K | Correlation |
| --- | --- | --- | --- | --- | --- | --- | --- | --- | --- |
| Mo–O | 1.674 | 4 | 0.0012 | 0.0012 | 0.0012 | 0.0013 | 0.0014 | 0.0015 | 95% |
| Mo–O | 1.711 | 4 | 0.0013 | 0.0013 | 0.0013 | 0.0014 | 0.0015 | 0.0017 | 92% |
| Mo–O | 1.733 | 4 | 0.0014 | 0.0014 | 0.0014 | 0.0015 | 0.0017 | 0.0019 | 92% |
| Mo–O | 1.735 | 4 | 0.0014 | 0.0014 | 0.0014 | 0.0015 | 0.0017 | 0.0019 | 95% |
| Mo–O | 1.825 | 4 | 0.0017 | 0.0017 | 0.0018 | 0.0020 | 0.0024 | 0.0029 | 88% |
| Mo–O | 1.829 | 4 | 0.0017 | 0.0017 | 0.0019 | 0.0021 | 0.0025 | 0.0030 | 89% |
| Mo–O | 1.934 | 4 | 0.0021 | 0.0022 | 0.0025 | 0.0029 | 0.0037 | 0.0047 | 81% |
| Mo–O | 1.941 | 4 | 0.0022 | 0.0022 | 0.0025 | 0.0030 | 0.0039 | 0.0048 | 80% |
| Xe–O | 3.632 | 4 | 0.0087 | 0.0178 | 0.0322 | 0.0473 | 0.0702 | 0.0932 | 38% |
| Xe–O | 3.677 | 4 | 0.0087 | 0.0206 | 0.0379 | 0.0558 | 0.0830 | 0.1103 | 26% |
| Xe–O | 3.723 | 4 | 0.0090 | 0.0278 | 0.0535 | 0.0794 | 0.1185 | 0.1577 | 16% |
| Xe–O | 3.727 | 4 | 0.0097 | 0.0285 | 0.0544 | 0.0807 | 0.1204 | 0.1602 | 15% |
| Xe–O | 3.729 | 4 | 0.0093 | 0.0232 | 0.0432 | 0.0637 | 0.0948 | 0.1260 | 17% |
| Xe–O | 3.835 | 4 | 0.0102 | 0.0255 | 0.0475 | 0.0702 | 0.1045 | 0.1390 | 18% |
| Xe–O | 3.880 | 4 | 0.0142 | 0.0419 | 0.0802 | 0.1191 | 0.1780 | 0.2369 | 5% |
| Xe–O | 3.881 | 4 | 0.0104 | 0.0263 | 0.0491 | 0.0725 | 0.1080 | 0.1436 | 10% |
| Xe–O | 4.000 | 4 | 0.0147 | 0.0453 | 0.0871 | 0.1296 | 0.1937 | 0.2579 | 0% |
| Xe–O | 4.078 | 4 | 0.0150 | 0.0458 | 0.0881 | 0.1310 | 0.1957 | 0.2606 | 0% |
| Xe–O | 4.100 | 4 | 0.0120 | 0.0356 | 0.0678 | 0.1006 | 0.1502 | 0.1999 | 9% |
| Xe–O | 4.178 | 4 | 0.0147 | 0.0444 | 0.0852 | 0.1266 | 0.1892 | 0.2519 | −4% |
| Xe–O | 4.609 | 4 | 0.0118 | 0.0349 | 0.0665 | 0.0987 | 0.1473 | 0.1961 | 9% |
| Mo–Xe | 3.998 | 4 | 0.0047 | 0.0133 | 0.0256 | 0.0381 | 0.0570 | 0.0759 | 31% |
| Mo–Xe | 4.394 | 4 | 0.0050 | 0.0150 | 0.0291 | 0.0434 | 0.0649 | 0.0865 | 22% |
| Mo–Xe | 4.434 | 4 | 0.0079 | 0.0294 | 0.0579 | 0.0865 | 0.1295 | 0.1726 | 9% |
| Mo–Xe | 4.659 | 4 | 0.0080 | 0.0298 | 0.0586 | 0.0876 | 0.1312 | 0.1749 | 8% |
| Mo–Xe | 4.744 | 4 | 0.0083 | 0.0306 | 0.0603 | 0.0902 | 0.1351 | 0.1801 | 8% |
| Mo–Xe | 4.846 | 4 | 0.0075 | 0.0269 | 0.0528 | 0.0790 | 0.1182 | 0.1576 | 9% |
| Mo–Xe | 5.143 | 4 | 0.0080 | 0.0289 | 0.0569 | 0.0851 | 0.1275 | 0.1699 | 9% |
| Mo–Xe | 5.277 | 4 | 0.0079 | 0.0280 | 0.0551 | 0.0824 | 0.1234 | 0.1644 | 11% |
| Xe–Xe | 3.984 | 4 | 0.0052 | 0.0143 | 0.0277 | 0.0413 | 0.0617 | 0.0822 | 57% |
| Xe–Xe | 3.989 | 4 | 0.0053 | 0.0146 | 0.0284 | 0.0423 | 0.0633 | 0.0843 | 59% |
| Xe–Xe | 4.092 | 4 | 0.0069 | 0.0220 | 0.0430 | 0.0642 | 0.0962 | 0.1282 | 60% |
| Xe–Xe | 4.167 | 2 | 0.0075 | 0.0249 | 0.0489 | 0.0730 | 0.1094 | 0.1458 | 41% |
| Xe–Xe | 4.175 | 4 | 0.0082 | 0.0278 | 0.0547 | 0.0817 | 0.1224 | 0.1632 | 55% |
| Xe–Xe | 4.213 | 4 | 0.0082 | 0.0285 | 0.0561 | 0.0838 | 0.1256 | 0.1673 | 39% |
| Xe–Xe | 4.328 | 4 | 0.0091 | 0.0328 | 0.0647 | 0.0969 | 0.1451 | 0.1934 | 22% |
| Xe–Xe | 4.361 | 2 | 0.0107 | 0.0403 | 0.0797 | 0.1193 | 0.1787 | 0.2382 | 22% |
| Xe–Xe | 4.381 | 4 | 0.0096 | 0.0350 | 0.0691 | 0.1034 | 0.1550 | 0.2066 | 15% |

Where a shell is narrow, a measurement sees its thermal σ² and the static variance of its lengths added together. By kind, and split at any gap of over 0.2 Å, these are:

| Pair | Contacts in the primitive cell | Mean length (Å) | Static variance (Å²) | Thermal σ² at 20 K (Å²) | At 300 K | Range of lengths (Å) | Range of σ² at 300 K |
| --- | --- | --- | --- | --- | --- | --- | --- |
| Mo–O | 32 | 1.798 | 0.0090 | 0.0016 | 0.0020 | 1.674 to 1.941 | 0.0013 to 0.0030 |
| Xe–O from 3.63 Å | 48 | 3.870 | 0.0304 | 0.0114 | 0.0897 | 3.632 to 4.178 | 0.0473 to 0.1310 |
| Xe–O from 4.61 Å | 4 | 4.609 | 0.0000 | 0.0118 | 0.0987 | 4.609 to 4.609 | 0.0987 to 0.0987 |
| Mo–Xe from 4.00 Å | 4 | 3.998 | 0.0000 | 0.0047 | 0.0381 | 3.998 to 3.998 | 0.0381 to 0.0381 |
| Mo–Xe from 4.39 Å | 8 | 4.414 | 0.0004 | 0.0065 | 0.0650 | 4.394 to 4.434 | 0.0434 to 0.0865 |
| Mo–Xe from 4.66 Å | 12 | 4.750 | 0.0058 | 0.0079 | 0.0856 | 4.659 to 4.846 | 0.0790 to 0.0902 |
| Mo–Xe from 5.14 Å | 8 | 5.210 | 0.0045 | 0.0079 | 0.0838 | 5.143 to 5.277 | 0.0824 to 0.0851 |
| Xe–Xe | 32 | 4.178 | 0.0203 | 0.0077 | 0.0762 | 3.984 to 4.381 | 0.0413 to 0.1193 |

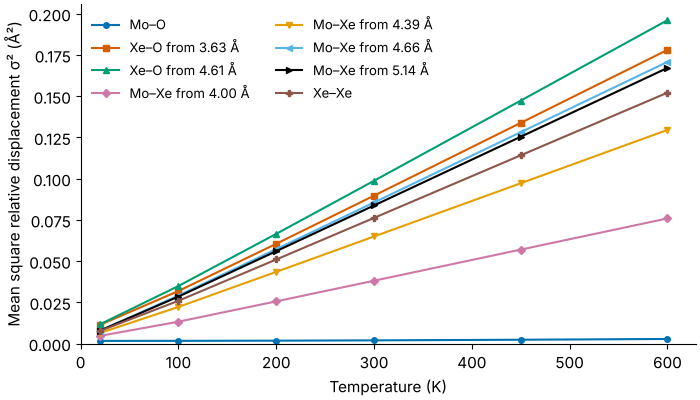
The mean σ² of each kind of near contact in S227. A stiff bond has a small value that rises slowly.

### Pair distribution

Every pair within 13.5 Å adds a Gaussian of variance σ² at its distance. With ρᵢⱼ(r) the pairs of two elements per Å and per atom, each counted from both of its atoms, ρ the atoms per Å³ and w an element's weight, G(r) = Σ wᵢ·wⱼ·ρᵢⱼ(r)/(⟨w⟩²·r) − 4πr·ρ. Here ρ = 1/22.149. For X-rays w is taken as the atomic number, and for neutrons it is the natural element's scattering length in pymatgen's table. At 300 K, in 1/Å²:

| r (Å) | X-rays | neutrons |
| --- | --- | --- |
| 1.20 | −0.68 | −0.68 |
| 1.30 | −0.74 | −0.74 |
| 1.40 | −0.79 | −0.79 |
| 1.50 | −0.85 | −0.85 |
| 1.60 | −0.80 | −0.69 |
| 1.70 | 1.31 | 3.55 |
| 1.80 | 0.33 | 1.66 |
| 1.90 | −0.08 | 0.90 |
| 2.00 | −0.69 | −0.25 |
| 2.10 | −1.11 | −1.04 |
| 2.20 | −0.84 | −0.45 |
| 2.30 | −0.62 | 0.05 |
| 2.40 | −1.02 | −0.61 |
| 2.50 | −1.29 | −0.61 |
| 2.60 | −1.18 | 1.17 |
| 2.70 | −1.02 | 3.09 |
| 2.80 | −1.20 | 1.90 |
| 2.90 | −1.45 | 0.10 |
| 3.00 | −1.55 | −0.47 |
| 3.10 | −1.62 | −0.84 |
| 3.20 | −1.66 | −1.23 |
| 3.30 | −1.62 | −1.34 |
| 3.40 | −1.45 | −1.11 |
| 3.50 | −1.11 | −0.69 |
| 3.60 | 0.20 | 0.13 |
| 3.70 | 2.12 | 1.12 |
| 3.80 | 1.24 | 0.71 |
| 3.90 | 2.93 | 1.43 |
| 4.00 | 4.08 | 2.09 |
| 4.10 | 3.06 | 1.63 |
| 4.20 | 2.27 | 1.19 |
| 4.30 | 2.00 | 1.17 |
| 4.40 | 2.02 | 1.63 |
| 4.50 | 1.54 | 1.70 |
| 4.60 | 0.50 | 0.92 |
| 4.70 | −0.08 | 0.27 |
| 4.80 | 0.05 | 0.35 |
| 4.90 | 0.16 | 0.80 |
| 5.00 | −0.29 | 0.91 |
| 5.10 | −0.92 | 0.58 |
| 5.20 | −1.20 | 0.25 |
| 5.30 | −1.16 | 0.15 |
| 5.40 | −0.93 | 0.21 |
| 5.50 | −0.44 | 0.40 |
| 5.60 | −0.01 | 0.69 |
| 5.70 | −0.39 | 0.43 |
| 5.80 | −0.83 | −0.25 |
| 5.90 | −0.85 | −0.48 |
| 6.00 | −1.10 | −0.45 |
| 6.10 | −1.34 | −0.37 |
| 6.20 | −1.19 | −0.14 |
| 6.30 | −1.23 | −0.14 |
| 6.40 | −1.35 | −0.35 |
| 6.50 | −1.40 | −0.47 |
| 6.60 | −1.33 | −0.37 |
| 6.70 | −0.73 | 0.21 |
| 6.80 | 0.36 | 1.04 |
| 6.90 | 0.60 | 1.19 |
| 7.00 | 0.58 | 0.90 |
| 7.10 | 0.66 | 0.58 |
| 7.20 | 0.69 | 0.25 |
| 7.30 | 0.69 | −0.03 |
| 7.40 | 0.72 | −0.06 |
| 7.50 | 0.79 | 0.11 |
| 7.60 | 0.94 | 0.29 |
| 7.70 | 1.43 | 0.53 |
| 7.80 | 2.31 | 0.97 |
| 7.90 | 2.87 | 1.40 |
| 8.00 | 2.45 | 1.28 |

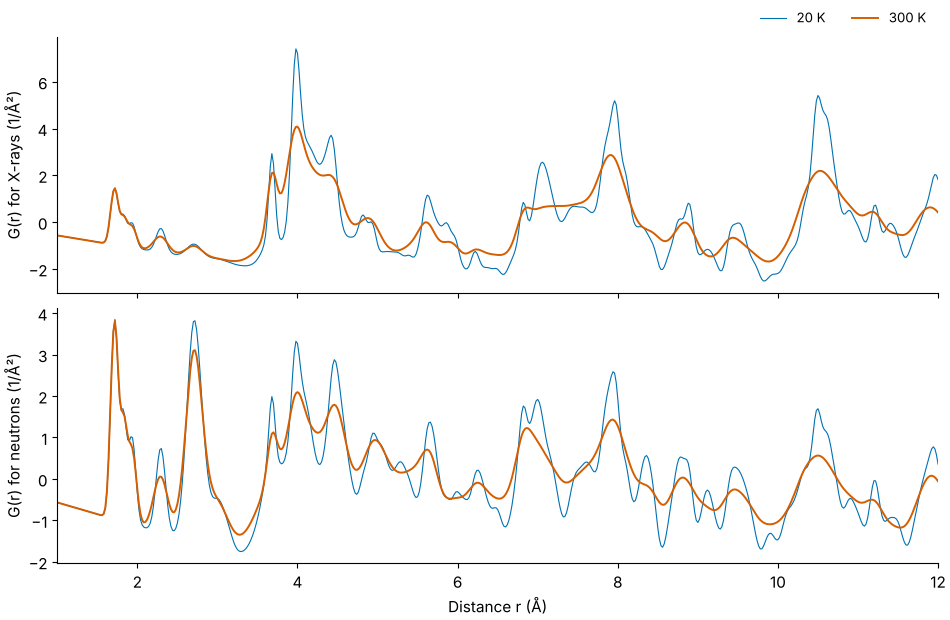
The reduced pair distribution function of S227 at 20 and 300 K, weighted for X-rays and for neutrons. The peaks' widths come from harmonic vibration alone, with no instrument's blur.

### Kinetic energies and isotopes

An atom's kinetic energy K is half of its share of every mode's energy, and its mean force constant is its mass times its mean square angular frequency. K exceeds the classical 3kT/2 by an amount that, when hot, goes as the force constant over the mass, so among one element's sites the stiffest draws the heavy isotopes most. Modes too soft to count elsewhere are given their classical energy here. For a nominal isotope one unit heavier than the element's mean mass m, whether or not it has one, ln β = (K/kT − 3/2)/(m + 1), to first order in the mass. For the first site below at 300 K that is (55.519/25.852 − 1.5)/(16.00 + 1) = 38.10×10⁻³. Between two phases at equilibrium the difference of their 1000 ln β is the vibrational part of the fractionation, per thousand. In the heaviest elements the nucleus's size matters more.

| Element | Atoms | Nearest neighbour (Å) | K at 20 K (meV) | K at 300 K | K at 600 K | Force constant (N/m) | 1000 ln β at 300 K | At 600 K |
| --- | --- | --- | --- | --- | --- | --- | --- | --- |
| O | 4 | 1.825 | 40.982 | 55.519 | 87.071 | 255 | 38.10 | 10.83 |
| O | 4 | 1.829 | 40.630 | 55.308 | 86.951 | 252 | 37.61 | 10.69 |
| O | 4 | 1.674 | 40.503 | 57.430 | 88.654 | 304 | 42.44 | 12.63 |
| O | 4 | 1.711 | 42.923 | 57.950 | 88.787 | 306 | 43.63 | 12.78 |
| O | 4 | 1.733 | 42.026 | 56.637 | 87.835 | 277 | 40.64 | 11.69 |
| O | 4 | 1.735 | 41.072 | 56.515 | 87.842 | 278 | 40.36 | 11.70 |
| Mo | 4 | 1.711 | 28.186 | 48.740 | 83.174 | 900 | 3.97 | 1.12 |
| Mo | 4 | 1.674 | 25.190 | 47.141 | 82.285 | 759 | 3.34 | 0.94 |
| Xe | 4 | 3.723 | 4.133 | 38.901 | 77.617 | 13 | 0.04 | 0.01 |
| Xe | 4 | 3.632 | 4.131 | 38.901 | 77.618 | 13 | 0.04 | 0.01 |

## Limits

As a test, six supercells were drawn from the harmonic phonons' own distribution of displacements, with zero-point motion. This is the rms force that the harmonic constants miss in them, as a share of the whole, at the first of 100, 300 and 600 K where it passes 40%. The test's supercell is smaller than the phonons', and has harmonic constants of its own. A large share need not shift an element's mean frequency much.

| T (K) | All atoms of S227 | O | Mo | Xe |
| --- | --- | --- | --- | --- |
| 300 | 29% | 29% | 28% | 54% |
| 600 | 46% | 48% | 41% | 73% |

The motion is harmonic, so the peaks are symmetric. These values have no error bar of their own. With the force constants interpolated between the supercell's own wave vectors, S227 has imaginary modes down to 0.35i THz, which are left out of any sum that meets them. At q = (1/2, 0, 0) in the conventional cell's reciprocal axes, interpolation gives 0.35i THz, and a supercell that holds that wave vector gives 0.21 THz. So that mode is an artefact of the interpolation. False softness tends to overstate the atoms' thermal motion, and makes other values that hang on the lowest modes less sure. In S227 46% of the rms force at 600 K isn't harmonic, so its values at that temperature and above are rough. For Xe in S227 54% of the rms force isn't harmonic at 300 K, so that element's motion is rough from there. No separate long-range electric term is added to the phonons, so the splitting of longitudinal from transverse optical modes is missing at Γ and rough near it. The list of Mo–O contacts stops at a gap after 1.941 Å. The next, at 2.271 Å, is still a close one, so the count doesn't give the coordination number. A shell ends at the widest gap in its distances that begins within 1.35 times the shortest. For loose contacts a small change of structure can move that end far, so their counts and means can't be compared between polymorphs. The Xe–O contacts stop at 4.609 Å, and the next is at 5.041 Å. The Mo–Xe contacts stop at 5.277 Å, and the next is at 6.665 Å. The Xe–Xe contacts stop at 4.381 Å, and the next is at 5.557 Å.
